# The melt: density, structure, diffusion, conductivity and viscosity: Al2ZnW3O13, polymorph F2

The nominal charges in Al2ZnW3O13 are Al +3, Zn +2, W +6 and O -2.

Classical molecular dynamics of the melt in a learned interatomic potential, with diffusion from mean squared displacements and viscosity from the Green–Kubo relation. A melt has no memory of a polymorph, so this holds for the composition. The box holds 304 atoms for 82 ps, so the melt cannot part into two liquids or lose a gas as a real one might, and diffusion in so small a box is somewhat too slow. The nuclei are classical, and the potential has no explicit electrons.

A box of 304 atoms was melted at 2560 K and drawn out into a cube. Copies were run at 1.05, 1.2 and 1.35 times 1710 K, from which a slab of polymorph F2 showed signs of melting beside its melt in the runs on the crystal. The melting point may lie well below that. Each settled for 12 ps and was measured for 20 ps at zero pressure, and then ran for 50 ps at its mean volume with a weak thermostat. The time step was 2 fs.

A run is left out if it swelled to over 2.5 times the volume of the crystal at rest, as when something boils off, or if its volume drifted steadily by over 6% from the first three tenths of the measured stretch to the last three. So is any run hotter than one that swelled.

| T (K) | Volume over the crystal's | Drift (%) | Kept |
| --- | --- | --- | --- |
| 1800 | 1.45 ± 0.01 | 1.0 | yes |
| 2050 | 1.52 ± 0.03 | 2.6 | yes |
| 2310 | 1.54 ± 0.05 | 6.2 | no |

## Density and heat capacity

The enthalpy is measured from the crystal at rest, whose volume is 11.40 Å³ per atom. Errors are from five blocks, and are doubled, since a melt's blocks are correlated. The density is 1.66054 × 46.255/V, where 46.255 is the mean atomic mass.

| T set (K) | T found (K) | Enthalpy (meV/atom) | V (Å³/atom) | Density (g/cm³) |
| --- | --- | --- | --- | --- |
| 1800 | 1810 | 613.3 ± 7.4 | 16.56 ± 0.06 | 4.638 ± 0.018 |
| 2050 | 2061 | 692.5 ± 6.3 | 17.36 ± 0.35 | 4.424 ± 0.090 |

A melt that is still settling, or boiling, shows a drift. These are successive tenths of each measured stretch, as the enthalpy and V.

| Tenth | 1800 K | 2050 K |
| --- | --- | --- |
| 1 | 595.4, 16.37 | 691.5, 17.43 |
| 2 | 608.0, 16.56 | 707.9, 17.39 |
| 3 | 611.5, 16.33 | 701.6, 17.08 |
| 4 | 631.9, 16.83 | 698.3, 17.10 |
| 5 | 615.7, 16.51 | 674.3, 17.35 |
| 6 | 624.1, 16.51 | 694.9, 16.72 |
| 7 | 606.0, 16.74 | 687.1, 17.25 |
| 8 | 610.9, 16.55 | 694.8, 17.23 |
| 9 | 618.7, 16.45 | 694.0, 17.89 |
| 10 | 610.9, 16.74 | 680.5, 18.15 |

A straight line's slope is Σ (T − T̄) y / Σ (T − T̄)², with the temperatures found, and its error is from the points' errors or their scatter, whichever is larger. With y = ln V the expansion is 5.92/31500 = 188 ± 83 × 10⁻⁶/K, and with y the enthalpy the heat capacity is 9933/31500 = 0.3153 meV/K per atom, or 3.66 ± 0.45 k.

## Structure

g(r) is the density of one element's atoms at a distance r from another's, over their mean density. It was gathered in steps of 0.05 Å, and is printed in steps of 0.1 Å from the first that isn't empty.

At 1800 K:

| r (Å) | O–O | O–Al | O–Zn | O–W | Al–Al | Al–Zn | Al–W | Zn–Zn | Zn–W | W–W |
| --- | --- | --- | --- | --- | --- | --- | --- | --- | --- | --- |
| 1.45 | 0 | 0.01 | 0 | 0 | 0 | 0 | 0 | 0 | 0 | 0 |
| 1.55 | 0 | 0.60 | 0 | 0.07 | 0 | 0 | 0 | 0 | 0 | 0 |
| 1.65 | 0 | 4.76 | 0.26 | 2.86 | 0 | 0 | 0 | 0 | 0 | 0 |
| 1.75 | 0 | 8.26 | 1.58 | 9.75 | 0 | 0 | 0 | 0 | 0 | 0 |
| 1.85 | 0 | 6.24 | 3.86 | 7.66 | 0 | 0 | 0 | 0 | 0 | 0 |
| 1.95 | 0 | 2.80 | 4.55 | 2.74 | 0 | 0 | 0 | 0 | 0 | 0 |
| 2.05 | 0 | 1.19 | 3.22 | 0.98 | 0 | 0 | 0 | 0 | 0 | 0 |
| 2.15 | 0.04 | 0.53 | 2.11 | 0.52 | 0 | 0 | 0 | 0 | 0 | 0 |
| 2.25 | 0.16 | 0.23 | 1.28 | 0.32 | 0.01 | 0 | 0 | 0 | 0 | 0 |
| 2.35 | 0.43 | 0.20 | 0.90 | 0.22 | 0.03 | 0.01 | 0 | 0.04 | 0 | 0 |
| 2.45 | 0.81 | 0.13 | 0.67 | 0.19 | 0.13 | 0.13 | 0 | 0 | 0 | 0 |
| 2.55 | 1.39 | 0.14 | 0.49 | 0.16 | 0.24 | 0.27 | 0.01 | 0.04 | 0.02 | 0 |
| 2.65 | 1.95 | 0.15 | 0.47 | 0.14 | 0.79 | 0.65 | 0.05 | 0.11 | 0.08 | 0 |
| 2.75 | 2.38 | 0.15 | 0.43 | 0.15 | 0.93 | 0.98 | 0.21 | 0.39 | 0.18 | 0 |
| 2.85 | 2.50 | 0.18 | 0.45 | 0.16 | 1.15 | 1.32 | 0.49 | 0.55 | 0.32 | 0.02 |
| 2.95 | 2.27 | 0.23 | 0.42 | 0.20 | 1.68 | 1.71 | 0.90 | 0.86 | 0.79 | 0.03 |
| 3.05 | 1.91 | 0.31 | 0.49 | 0.27 | 2.10 | 1.82 | 1.29 | 1.24 | 1.17 | 0.11 |
| 3.15 | 1.44 | 0.39 | 0.49 | 0.35 | 2.71 | 1.90 | 2.12 | 0.96 | 1.77 | 0.19 |
| 3.25 | 1.13 | 0.53 | 0.56 | 0.41 | 2.76 | 2.00 | 2.76 | 1.16 | 2.33 | 0.33 |
| 3.35 | 0.93 | 0.61 | 0.66 | 0.54 | 2.27 | 1.74 | 3.62 | 1.20 | 2.91 | 0.45 |
| 3.45 | 0.78 | 0.75 | 0.78 | 0.64 | 1.30 | 1.55 | 4.05 | 0.82 | 3.24 | 0.51 |
| 3.55 | 0.73 | 0.85 | 0.75 | 0.77 | 0.80 | 1.19 | 3.29 | 0.91 | 3.18 | 0.80 |
| 3.65 | 0.71 | 0.98 | 0.88 | 0.85 | 0.43 | 0.81 | 2.03 | 1.04 | 2.83 | 0.95 |
| 3.75 | 0.68 | 1.08 | 0.94 | 0.99 | 0.24 | 0.66 | 1.14 | 0.66 | 2.14 | 1.03 |
| 3.85 | 0.67 | 1.22 | 1.03 | 1.11 | 0.20 | 0.52 | 0.66 | 0.63 | 1.45 | 0.88 |
| 3.95 | 0.67 | 1.33 | 1.14 | 1.19 | 0.20 | 0.45 | 0.51 | 0.61 | 1.16 | 0.87 |
| 4.05 | 0.66 | 1.50 | 1.19 | 1.31 | 0.22 | 0.44 | 0.44 | 0.35 | 0.94 | 0.84 |
| 4.15 | 0.69 | 1.52 | 1.28 | 1.37 | 0.23 | 0.47 | 0.49 | 0.36 | 0.82 | 0.85 |
| 4.25 | 0.70 | 1.58 | 1.42 | 1.45 | 0.30 | 0.54 | 0.52 | 0.54 | 0.66 | 0.96 |
| 4.35 | 0.73 | 1.57 | 1.40 | 1.44 | 0.37 | 0.58 | 0.60 | 0.75 | 0.72 | 1.02 |
| 4.45 | 0.78 | 1.56 | 1.38 | 1.41 | 0.50 | 0.68 | 0.64 | 0.69 | 0.73 | 1.07 |
| 4.55 | 0.84 | 1.43 | 1.40 | 1.38 | 0.53 | 0.68 | 0.70 | 0.67 | 0.79 | 1.25 |
| 4.65 | 0.90 | 1.29 | 1.38 | 1.30 | 0.66 | 0.73 | 0.77 | 0.65 | 0.82 | 1.30 |
| 4.75 | 0.97 | 1.12 | 1.31 | 1.17 | 0.75 | 0.74 | 0.82 | 0.57 | 0.82 | 1.23 |
| 4.85 | 1.04 | 0.98 | 1.20 | 1.06 | 0.87 | 0.83 | 0.90 | 0.65 | 0.76 | 1.37 |
| 4.95 | 1.12 | 0.83 | 1.04 | 0.98 | 0.88 | 1.04 | 0.97 | 0.66 | 0.83 | 1.36 |
| 5.05 | 1.19 | 0.75 | 0.96 | 0.91 | 1.00 | 1.00 | 1.01 | 0.86 | 0.82 | 1.31 |
| 5.15 | 1.22 | 0.72 | 0.84 | 0.87 | 0.98 | 1.07 | 0.97 | 0.74 | 0.88 | 1.34 |
| 5.25 | 1.25 | 0.71 | 0.83 | 0.83 | 1.18 | 1.13 | 1.00 | 0.93 | 0.87 | 1.34 |
| 5.35 | 1.25 | 0.71 | 0.80 | 0.84 | 1.18 | 1.13 | 1.07 | 0.95 | 0.90 | 1.30 |
| 5.45 | 1.25 | 0.72 | 0.77 | 0.83 | 1.18 | 1.23 | 1.07 | 1.01 | 0.94 | 1.36 |
| 5.55 | 1.23 | 0.77 | 0.83 | 0.83 | 1.24 | 1.29 | 1.06 | 0.84 | 0.93 | 1.31 |
| 5.65 | 1.17 | 0.78 | 0.80 | 0.86 | 1.13 | 1.29 | 1.08 | 1.07 | 0.94 | 1.26 |
| 5.75 | 1.11 | 0.80 | 0.82 | 0.88 | 1.26 | 1.28 | 1.00 | 0.94 | 0.98 | 1.17 |
| 5.85 | 1.06 | 0.86 | 0.84 | 0.91 | 1.26 | 1.30 | 1.03 | 1.04 | 1.05 | 1.17 |
| 5.95 | 1.00 | 0.91 | 0.89 | 0.95 | 1.31 | 1.29 | 1.05 | 1.17 | 1.05 | 1.13 |

At 2050 K:

| r (Å) | O–O | O–Al | O–Zn | O–W | Al–Al | Al–Zn | Al–W | Zn–Zn | Zn–W | W–W |
| --- | --- | --- | --- | --- | --- | --- | --- | --- | --- | --- |
| 1.45 | 0 | 0.01 | 0 | 0 | 0 | 0 | 0 | 0 | 0 | 0 |
| 1.55 | 0 | 0.79 | 0 | 0.09 | 0 | 0 | 0 | 0 | 0 | 0 |
| 1.65 | 0 | 4.81 | 0.28 | 3.17 | 0 | 0 | 0 | 0 | 0 | 0 |
| 1.75 | 0 | 8.46 | 1.98 | 9.97 | 0 | 0 | 0 | 0 | 0 | 0 |
| 1.85 | 0 | 6.01 | 4.05 | 7.91 | 0 | 0 | 0 | 0 | 0 | 0 |
| 1.95 | 0 | 3.07 | 4.28 | 2.90 | 0 | 0 | 0 | 0 | 0 | 0 |
| 2.05 | 0.01 | 1.34 | 3.11 | 0.96 | 0 | 0 | 0 | 0 | 0 | 0 |
| 2.15 | 0.04 | 0.59 | 2.17 | 0.49 | 0.01 | 0 | 0 | 0 | 0 | 0 |
| 2.25 | 0.16 | 0.32 | 1.33 | 0.32 | 0 | 0.01 | 0 | 0 | 0 | 0 |
| 2.35 | 0.42 | 0.18 | 0.95 | 0.21 | 0.04 | 0.08 | 0 | 0 | 0.01 | 0 |
| 2.45 | 0.82 | 0.16 | 0.67 | 0.17 | 0.18 | 0.11 | 0 | 0.04 | 0 | 0 |
| 2.55 | 1.32 | 0.13 | 0.57 | 0.15 | 0.52 | 0.36 | 0 | 0.08 | 0.04 | 0 |
| 2.65 | 1.89 | 0.15 | 0.44 | 0.13 | 0.91 | 0.60 | 0.06 | 0.30 | 0.13 | 0 |
| 2.75 | 2.33 | 0.18 | 0.41 | 0.15 | 1.27 | 0.90 | 0.14 | 0.21 | 0.23 | 0 |
| 2.85 | 2.45 | 0.22 | 0.40 | 0.17 | 1.68 | 1.12 | 0.36 | 0.64 | 0.43 | 0.01 |
| 2.95 | 2.33 | 0.25 | 0.42 | 0.18 | 2.16 | 1.45 | 0.77 | 0.75 | 0.64 | 0.05 |
| 3.05 | 1.94 | 0.31 | 0.45 | 0.26 | 2.69 | 1.42 | 1.35 | 0.93 | 1.17 | 0.12 |
| 3.15 | 1.53 | 0.39 | 0.50 | 0.33 | 3.26 | 1.52 | 1.95 | 0.87 | 1.69 | 0.17 |
| 3.25 | 1.17 | 0.51 | 0.55 | 0.41 | 3.00 | 1.50 | 2.86 | 0.82 | 2.36 | 0.40 |
| 3.35 | 0.94 | 0.62 | 0.63 | 0.52 | 2.87 | 1.36 | 3.47 | 0.58 | 2.90 | 0.46 |
| 3.45 | 0.79 | 0.75 | 0.70 | 0.62 | 1.80 | 1.22 | 3.78 | 0.88 | 3.39 | 0.61 |
| 3.55 | 0.73 | 0.84 | 0.78 | 0.73 | 0.93 | 0.97 | 3.23 | 0.90 | 3.55 | 0.77 |
| 3.65 | 0.71 | 0.95 | 0.91 | 0.86 | 0.55 | 0.68 | 2.18 | 0.73 | 3.00 | 0.84 |
| 3.75 | 0.68 | 1.10 | 0.96 | 0.92 | 0.37 | 0.76 | 1.15 | 0.69 | 2.31 | 0.94 |
| 3.85 | 0.67 | 1.19 | 1.02 | 1.08 | 0.27 | 0.57 | 0.73 | 0.37 | 1.65 | 0.83 |
| 3.95 | 0.69 | 1.32 | 1.09 | 1.16 | 0.21 | 0.55 | 0.53 | 0.45 | 1.22 | 0.78 |
| 4.05 | 0.67 | 1.44 | 1.20 | 1.29 | 0.30 | 0.46 | 0.45 | 0.53 | 1.05 | 0.78 |
| 4.15 | 0.69 | 1.51 | 1.25 | 1.33 | 0.28 | 0.55 | 0.48 | 0.44 | 0.77 | 0.80 |
| 4.25 | 0.69 | 1.59 | 1.34 | 1.43 | 0.36 | 0.52 | 0.56 | 0.48 | 0.73 | 0.89 |
| 4.35 | 0.74 | 1.59 | 1.37 | 1.42 | 0.41 | 0.57 | 0.56 | 0.48 | 0.76 | 0.96 |
| 4.45 | 0.78 | 1.55 | 1.44 | 1.39 | 0.48 | 0.76 | 0.68 | 0.76 | 0.65 | 1.09 |
| 4.55 | 0.84 | 1.51 | 1.41 | 1.35 | 0.48 | 0.88 | 0.70 | 0.81 | 0.65 | 1.19 |
| 4.65 | 0.89 | 1.35 | 1.38 | 1.27 | 0.58 | 0.83 | 0.73 | 0.58 | 0.71 | 1.23 |
| 4.75 | 0.97 | 1.13 | 1.27 | 1.18 | 0.71 | 0.98 | 0.79 | 0.65 | 0.70 | 1.30 |
| 4.85 | 1.03 | 1.01 | 1.24 | 1.09 | 0.77 | 0.98 | 0.87 | 0.85 | 0.73 | 1.32 |
| 4.95 | 1.09 | 0.86 | 1.07 | 1.01 | 0.78 | 1.07 | 0.92 | 0.72 | 0.74 | 1.42 |
| 5.05 | 1.15 | 0.75 | 0.97 | 0.94 | 0.94 | 1.07 | 0.92 | 0.97 | 0.72 | 1.40 |
| 5.15 | 1.20 | 0.71 | 0.88 | 0.90 | 0.87 | 1.09 | 0.99 | 1.00 | 0.82 | 1.31 |
| 5.25 | 1.23 | 0.69 | 0.84 | 0.88 | 0.94 | 1.17 | 0.97 | 0.98 | 0.74 | 1.27 |
| 5.35 | 1.27 | 0.68 | 0.83 | 0.85 | 1.06 | 1.24 | 1.04 | 1.08 | 0.81 | 1.34 |
| 5.45 | 1.22 | 0.70 | 0.81 | 0.84 | 1.06 | 1.18 | 1.07 | 1.22 | 0.84 | 1.32 |
| 5.55 | 1.20 | 0.73 | 0.78 | 0.85 | 1.22 | 1.27 | 1.08 | 1.26 | 0.86 | 1.31 |
| 5.65 | 1.17 | 0.77 | 0.81 | 0.87 | 1.23 | 1.26 | 1.10 | 1.12 | 0.93 | 1.29 |
| 5.75 | 1.12 | 0.80 | 0.82 | 0.89 | 1.18 | 1.37 | 1.09 | 1.09 | 0.92 | 1.21 |
| 5.85 | 1.06 | 0.84 | 0.82 | 0.92 | 1.25 | 1.39 | 1.08 | 1.20 | 0.95 | 1.24 |
| 5.95 | 1.03 | 0.90 | 0.90 | 0.94 | 1.21 | 1.38 | 1.06 | 1.15 | 0.93 | 1.14 |

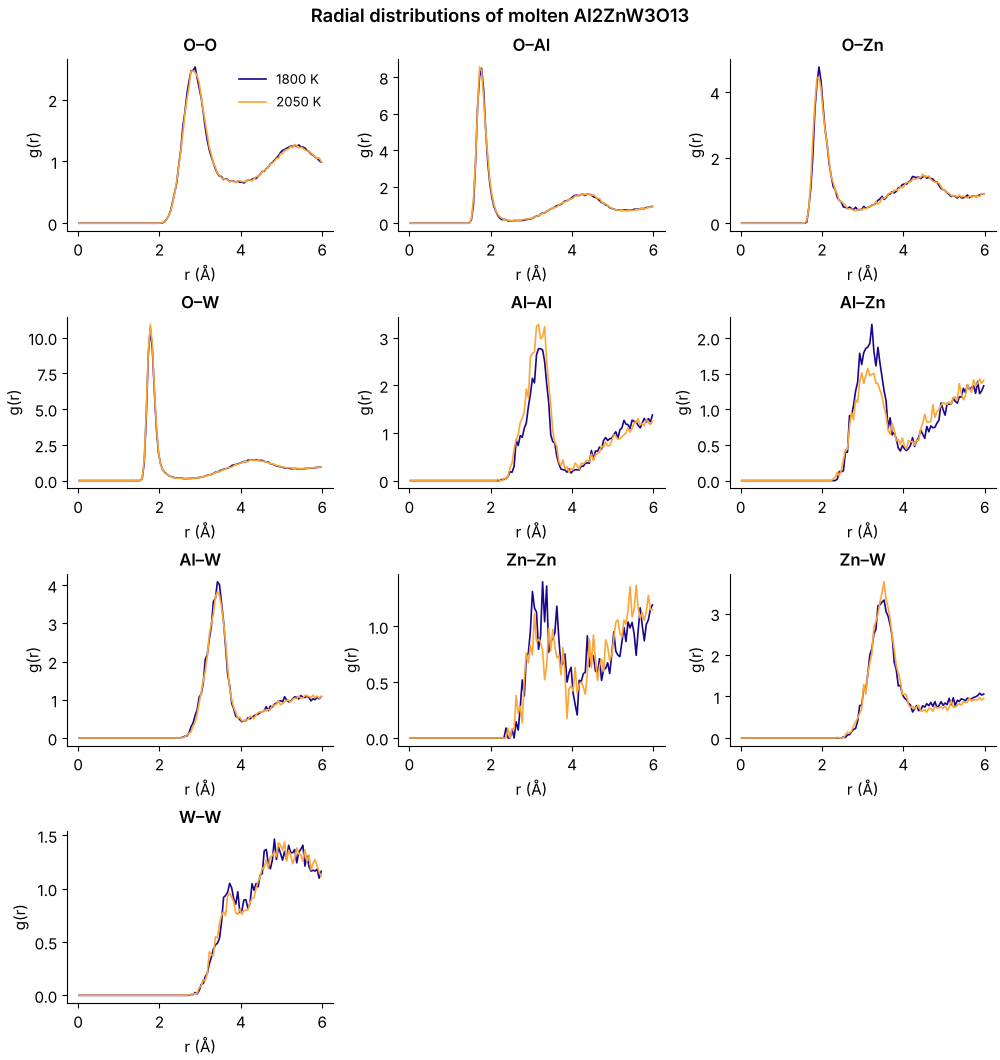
The radial distribution of each pair of elements in molten Al2ZnW3O13, at 1800 and 2050 K.

The number of neighbours is the integral of 4πr²ρ g(r) out to the minimum after the first peak, on the finer steps. A peak under 0.8 doesn't count, and a pair is left out unless g(r), smoothed, then falls to under 1 and under 0.6 of the peak within the range gathered.

| T (K) | Pair | Peak (Å) | Height | Minimum (Å) | Of the second round the first | Of the first round the second |
| --- | --- | --- | --- | --- | --- | --- |
| 1800 | O–O | 2.88 | 2.5 | 4.05 | 10.75 | 10.75 |
| 2050 | O–O | 2.78 | 2.5 | 3.85 | 9.24 | 9.24 |
| 1800 | O–Al | 1.78 | 8.5 | 2.55 | 0.66 | 4.29 |
| 2050 | O–Al | 1.73 | 8.6 | 2.60 | 0.65 | 4.25 |
| 1800 | O–Zn | 1.93 | 4.8 | 2.90 | 0.35 | 4.58 |
| 2050 | O–Zn | 1.93 | 4.5 | 2.85 | 0.33 | 4.34 |
| 1800 | O–W | 1.78 | 10.7 | 2.70 | 1.04 | 4.52 |
| 2050 | O–W | 1.78 | 10.9 | 2.70 | 1.02 | 4.43 |
| 1800 | Al–Al | 3.18 | 2.8 | 4.00 | 1.44 | 1.44 |
| 2050 | Al–Al | 3.18 | 3.3 | 3.95 | 1.72 | 1.72 |
| 1800 | Al–Zn | 3.23 | 2.2 | 4.05 | 0.75 | 1.51 |
| 2050 | Al–Zn | 3.12 | 1.6 | 4.10 | 0.64 | 1.27 |
| 1800 | Al–W | 3.43 | 4.1 | 4.10 | 3.29 | 2.19 |
| 2050 | Al–W | 3.43 | 3.8 | 4.10 | 3.08 | 2.05 |
| 1800 | Zn–Zn | 3.28 | 1.4 | 4.15 | 0.53 | 0.53 |
| 2050 | Zn–Zn | 3.08 | 1.1 | 3.95 | 0.38 | 0.38 |
| 1800 | Zn–W | 3.53 | 3.3 | 4.30 | 3.89 | 1.30 |
| 2050 | Zn–W | 3.53 | 3.8 | 4.55 | 4.30 | 1.43 |

## Diffusion

The mean squared displacement of O, in Å²:

| Time (ps) | 1800 K | 2050 K |
| --- | --- | --- |
| 0.1 | 0.45 | 0.53 |
| 0.2 | 0.75 | 0.90 |
| 0.3 | 0.98 | 1.20 |
| 0.4 | 1.15 | 1.45 |
| 0.7 | 1.46 | 1.93 |
| 1.2 | 1.81 | 2.50 |
| 1.9 | 2.31 | 3.25 |
| 3.1 | 3.04 | 4.39 |
| 5.0 | 4.06 | 6.06 |
| 7.5 | 5.24 | 7.93 |
| 10.0 | 6.30 | 9.73 |
| 12.5 | 7.28 | 11.38 |
| 15.0 | 8.48 | 13.00 |
| 17.5 | 9.61 | 15.01 |
| 20.0 | 10.49 | 17.27 |

The mean squared displacement of Al, in Å²:

| Time (ps) | 1800 K | 2050 K |
| --- | --- | --- |
| 0.1 | 0.23 | 0.27 |
| 0.2 | 0.38 | 0.46 |
| 0.3 | 0.51 | 0.62 |
| 0.4 | 0.60 | 0.75 |
| 0.7 | 0.77 | 1.03 |
| 1.2 | 0.98 | 1.33 |
| 1.9 | 1.27 | 1.78 |
| 3.1 | 1.67 | 2.52 |
| 5.0 | 2.28 | 3.58 |
| 7.5 | 3.00 | 4.89 |
| 10.0 | 3.68 | 6.10 |
| 12.5 | 4.14 | 7.43 |
| 15.0 | 4.74 | 8.49 |
| 17.5 | 5.48 | 10.21 |
| 20.0 | 5.97 | 12.08 |

The mean squared displacement of Zn, in Å²:

| Time (ps) | 1800 K | 2050 K |
| --- | --- | --- |
| 0.1 | 0.38 | 0.44 |
| 0.2 | 0.75 | 0.91 |
| 0.3 | 1.02 | 1.27 |
| 0.4 | 1.23 | 1.55 |
| 0.7 | 1.67 | 2.20 |
| 1.2 | 2.29 | 3.03 |
| 1.9 | 3.04 | 3.96 |
| 3.1 | 4.30 | 5.46 |
| 5.0 | 6.34 | 7.65 |
| 7.5 | 9.19 | 10.80 |
| 10.0 | 11.98 | 13.25 |
| 12.5 | 14.41 | 15.74 |
| 15.0 | 17.31 | 18.45 |
| 17.5 | 20.53 | 21.69 |
| 20.0 | 24.06 | 25.07 |

The mean squared displacement of W, in Å²:

| Time (ps) | 1800 K | 2050 K |
| --- | --- | --- |
| 0.1 | 0.15 | 0.17 |
| 0.2 | 0.37 | 0.44 |
| 0.3 | 0.54 | 0.66 |
| 0.4 | 0.65 | 0.83 |
| 0.7 | 0.84 | 1.15 |
| 1.2 | 1.02 | 1.49 |
| 1.9 | 1.32 | 1.95 |
| 3.1 | 1.77 | 2.66 |
| 5.0 | 2.37 | 3.72 |
| 7.5 | 3.11 | 4.92 |
| 10.0 | 3.75 | 6.20 |
| 12.5 | 4.33 | 7.32 |
| 15.0 | 5.06 | 8.49 |
| 17.5 | 5.78 | 10.16 |
| 20.0 | 6.18 | 11.52 |

D is a sixth of the slope between a tenth and four tenths of the run, with an error from resampling the atoms. The table has it in 10⁻⁵ cm²/s, which is a tenth of an Å²/ps.

| Element | 1800 K | 2050 K |
| --- | --- | --- |
| O | 0.72 ± 0.04 | 1.22 ± 0.07 |
| Al | 0.41 ± 0.06 | 0.92 ± 0.14 |
| Zn | 1.93 ± 0.31 | 1.89 ± 0.46 |
| W | 0.43 ± 0.04 | 0.86 ± 0.09 |

## Ionic conductivity

If the ions moved independently with their nominal charges, σ would be Σ N q² D / (V kT), which is 16.02 S/cm when q is in e, D in Å²/ps, V in Å³ and kT in eV. At 1800 K that is 16.02 × (208 × 2² × 0.0719 + 32 × 3² × 0.0407 + 16 × 2² × 0.1933 + 48 × 6² × 0.0430)/(5034 × 0.1551) = 3.25 S/cm. Ions that are bound in a complex move together and carry less. So the second value uses the growth of the squared total dipole, Σ q r, between 1 and 3 ps, in the place of 6 t Σ N q² D. Its error is from five blocks.

| T (K) | Independent (S/cm) | Dipole's growth over 6 t V (e²/Å ps) | Together (S/cm) |
| --- | --- | --- | --- |
| 1800 | 3.25 ± 0.18 | 6.20e-3 ± 1.11e-3 | 0.64 ± 0.11 |
| 2050 | 4.96 ± 0.31 | 8.58e-3 ± 2.07e-3 | 0.78 ± 0.19 |

## Viscosity

The viscosity is V/kT times the integral of a shear stress's correlation with itself. Five independent shear stresses were followed, each in two halves of the run, and the error is the standard error of those ten. The table has the integral in mPa s against its upper limit.

| Limit (ps) | 1800 K | 2050 K |
| --- | --- | --- |
| 0.2 | 2.76 ± 0.13 | 2.49 ± 0.21 |
| 0.4 | 4.03 ± 0.27 | 3.57 ± 0.37 |
| 0.6 | 5.05 ± 0.39 | 4.39 ± 0.52 |
| 0.8 | 6.04 ± 0.50 | 5.24 ± 0.68 |
| 1.0 | 6.81 ± 0.63 | 6.04 ± 0.83 |
| 1.2 | 7.44 ± 0.71 | 6.65 ± 0.97 |
| 1.4 | 7.91 ± 0.83 | 7.14 ± 1.16 |
| 1.6 | 8.32 ± 0.97 | 7.66 ± 1.31 |
| 1.8 | 8.64 ± 1.10 | 8.13 ± 1.41 |
| 2.0 | 9.00 ± 1.17 | 8.43 ± 1.53 |
| 2.2 | 9.24 ± 1.27 | 8.73 ± 1.67 |
| 2.4 | 9.47 ± 1.40 | 9.19 ± 1.77 |
| 2.6 | 9.72 ± 1.47 | 9.67 ± 1.84 |
| 2.8 | 9.74 ± 1.59 | 9.82 ± 1.89 |
| 3.0 | 9.79 ± 1.67 | 9.96 ± 1.96 |
| 3.2 | 9.84 ± 1.74 | 10.18 ± 2.03 |
| 3.4 | 9.97 ± 1.80 | 10.45 ± 2.04 |
| 3.6 | 9.99 ± 1.89 | 10.48 ± 2.04 |
| 3.8 | 10.11 ± 2.00 | 10.46 ± 2.06 |
| 4.0 | 10.10 ± 2.07 | 10.58 ± 2.05 |

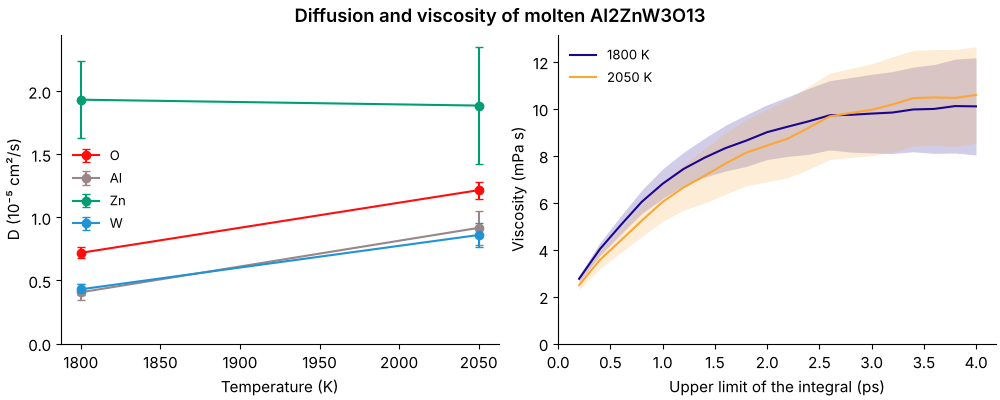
Each element's diffusion coefficient in molten Al2ZnW3O13 against temperature (left), and the Green–Kubo integral of its shear stress with its standard error (right). Its noise grows with the limit, so a viscosity is read from the first stretch that rises by under 15%, if there is one, and leaves out any later drift.

Noise grows with the limit, so the value taken is the mean over the first stretch, from 0.6, 1, 1.4 or 2 ps to twice that, in which the integral rises by under 15%. Half that stretch's change is added to its error in quadrature. Failing such a stretch the last is used, and gives only a lower limit if the rise is larger than the error. At 1800 K it is 9.72 ± 1.73 mPa s, from 2 to 4 ps. At 2050 K it is over 9.81 ± 2.18 mPa s, from 2 to 4 ps.
